# Growing a film: the amorphous limit and substrates: LuGa2W3, polymorph S1

LuGa2W3 is treated as an alloy, with no charges.

Five copies of S1, of 96 atoms each, were melted in the learned potential at 4000 K, which is superheated and no melting point, and held there for 8 ps. Each liquid was relaxed as it stood, and also cooled from 3000 to 800 K at 68.8 K/ps and then relaxed.

To melt it, the crystal was expanded and heated in steps. The slowest element's mean square displacement in each step, as the median of the five, and then in each held liquid over its second half:
```
1200 K  0.13 Å²
1600 K  0.22 Å²
2000 K  0.36 Å²
2500 K  0.91 Å²
3200 K  3.38 Å²
4000 K  7.52 Å²
in the liquids: 12.4 15.2 9.9 15.8 10.8 Å²
```

Energies in meV/atom at 0 K. Strongest Bragg peak (S1 has 1.00; above 0.5 not counted as a glass).
```
melt  quench   E - E(S1)  V/V(S1)  Bragg peak
   1  at once     +349.5     1.03        0.27
   2  at once     +342.4     1.04        0.26
   3  at once     +343.1     1.04        0.23
   4  at once     +331.0     1.04        0.22
   5  at once     +332.7     1.04        0.24
   1  cooled      +260.1     1.04        0.26
   2  cooled      +293.4     1.04        0.23
   3  cooled      +267.2     1.04        0.20
   4  cooled      +293.6     1.03        0.28
   5  cooled      +287.4     1.05        0.24
at once: 5 glasses, lowest +331.0, mean +339.7, standard deviation 7.7
cooled: 5 glasses, lowest +260.1, mean +280.3, standard deviation 15.6
```

The samples are small and were cooled in picoseconds, so a real amorphous film would lie lower, and the limit is an upper bound. The standard deviation is between melts, and leaves out the error of the potential. Only lattices were compared, with nothing calculated of the interface or of reactions at it. Matches in large cells often arise by chance.

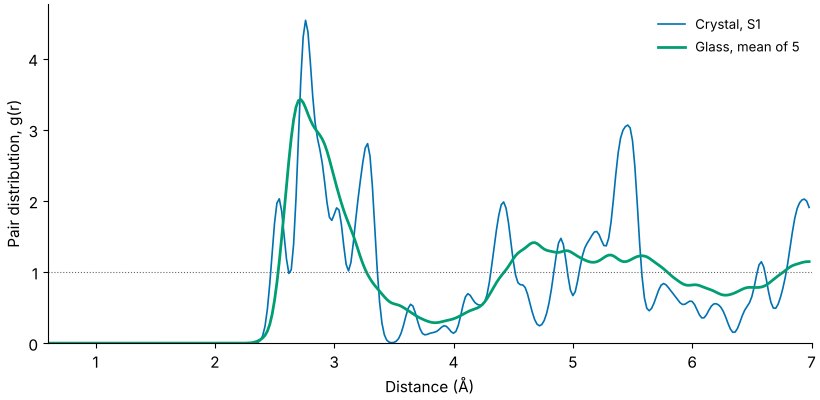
The pair distribution of all atoms in S1 and in the cooled glasses, broadened by 0.05 Å.

Each close polymorph's matches follow. Planes are indexed in the conventional cell on the first line, and a positive strain stretches the film.

```
S1: P2_1/m, a b c 6.568 4.408 14.264, angles 90.0 96.6 90.0, from DFT
substrate  face        film plane  cells, film:substrate  area (Å²)  film's strains (%)
KCl        (0 0 1)     (0 0 1)                       2:3       58.2  +0.61 -0.05
BaF2       (0 0 1)     (0 0 1)                       2:3       57.0  -0.43 -1.09
TiO2       (1 1 0)     (0 0 1)                       2:3       57.4  +0.43 -1.33
Cu         (1 1 1)     (1 0 -1)                     1:12       65.9  +0.72 -1.07
substrates that match: 4 of 29
```

```
S2: Cmcm, a b c 4.403 28.376 6.568, angles 90.0 90.0 90.0, from DFT
substrate  face        film plane  cells, film:substrate  area (Å²)  film's strains (%)
KCl        (0 0 1)     (0 1 0)                       2:3       58.2  +0.62 +0.06
BaF2       (0 0 1)     (0 1 0)                       2:3       57.0  -0.43 -0.97
TiO2       (1 1 0)     (0 1 0)                       2:3       57.4  +0.55 -1.32
Cu         (1 1 1)     (0 0 1)                      1:11       60.4  -0.95 -2.39
GaP        (1 1 1)     (1 3 0)                       1:8      102.5  +1.43 -1.70
Si         (1 1 1)     (1 3 0)                       1:8      102.3  +1.34 -1.78
substrates that match: 7 of 29, the first 6 shown
```

```
S3: P-1, a b c 6.568 9.396 14.287, angles 87.7 83.4 69.5, from DFT
substrate  face        film plane  cells, film:substrate  area (Å²)  film's strains (%)
ZnO        (0 0 0 1)   (0 1 0)                      1:10       90.4  -1.43 -1.61
Cu         (1 1 1)     (0 1 1)                      1:20      109.8  +2.63 -2.45
TiO2       (1 1 0)     (0 0 1)                       2:6      114.8  +0.57 -1.32
substrates that match: 3 of 29
```

```
S4: C2/m, a b c 17.591 6.566 15.651, angles 90.0 114.9 90.0, from DFT
substrate  face        film plane  cells, film:substrate  area (Å²)  film's strains (%)
GaP        (1 1 1)     (1 0 0)                       1:8      102.5  +1.46 -1.70
Si         (1 1 1)     (1 0 0)                       1:8      102.3  +1.37 -1.79
CaF2       (1 1 1)     (1 0 0)                       1:8      101.5  +0.97 -2.18
MgF2       (1 1 0)     (1 0 -1)                      1:6      118.1  +1.22 -1.02
TiO2       (1 1 0)     (0 0 1)                       2:6      114.8  +0.66 -1.29
substrates that match: 5 of 29
```

Those substrates' conventional cells, in Å, as relaxed in r²SCAN+rVV10:
```
KCl      Fm-3m     6.230 6.230 6.230
BaF2     Fm-3m     6.166 6.166 6.166
TiO2     P4_2/mnm  4.583 4.583 2.951
Cu       Fm-3m     3.561 3.561 3.561
GaP      F-43m     5.439 5.439 5.439
Si       Fd-3m     5.434 5.434 5.434
ZnO      P6_3mc    3.231 3.231 5.201
CaF2     Fm-3m     5.413 5.413 5.413
MgF2     P4_2/mnm  4.595 4.595 3.030
```
